# Bound pairs of defects: PoGeO3, polymorph S7

The nominal charges in PoGeO3 are Po +2, Ge +4 and O -2.

Defects of opposite charge attract, and two antisites that undo each other can sit side by side. So the cheapest neutral exchanges or pairs of vacancies were put in one cell and relaxed, the first on its chosen site and the second on the nearest site of its kind. A vacancy near its own interstitial wasn't tried. Such a pair may heal, but where it doesn't it can be much cheaper than the two apart. Such a cell is neutral, but its dipole still meets its images. That is taken away as for two point charges, of the size that the two have when apart, in the static permittivity, and half of it joins the error bar, taken at their nominal charges if those are larger.

The supercell of 80 atoms, the settings of VASP's r²SCAN+rVV10, the formation energy and the crystal's chemical potentials are those of the native point defects. There the perfect cell's energy was −1551.4188 eV, and HSE06's band edges gave E_v = 4.953 eV and a gap of 1.28 eV.

## The O vacancy with the Po vacancy

The two sites are 2.21 Å apart in the perfect crystal. VASP printed this energy after each step of the relaxation, in eV, and then these last iterations.

```
   1 F= -.14787339E+04 E0= -.14787335E+04  d E =-.894363E-03
   1 F= -.14802972E+04 E0= -.14802972E+04  d E =-.148030E+04
   2 F= -.14802820E+04 E0= -.14802820E+04  d E =-.148028E+04
   3 F= -.14803225E+04 E0= -.14803224E+04  d E =-.148032E+04
   4 F= -.14803853E+04 E0= -.14803852E+04  d E =-.148039E+04
   5 F= -.14805550E+04 E0= -.14805550E+04  d E =-.148055E+04
   6 F= -.14807065E+04 E0= -.14807062E+04  d E =-.148071E+04
   7 F= -.14805468E+04 E0= -.14805467E+04  d E =-.148055E+04
   8 F= -.14808592E+04 E0= -.14808590E+04  d E =-.148086E+04
   9 F= -.14808661E+04 E0= -.14808659E+04  d E =-.148087E+04
  10 F= -.14808943E+04 E0= -.14808942E+04  d E =-.148089E+04
  11 F= -.14809210E+04 E0= -.14809208E+04  d E =-.148092E+04
  12 F= -.14809663E+04 E0= -.14809655E+04  d E =-.148097E+04
  13 F= -.14811316E+04 E0= -.14811314E+04  d E =-.148113E+04
  14 F= -.14812896E+04 E0= -.14812896E+04  d E =-.148129E+04
  15 F= -.14811447E+04 E0= -.14811447E+04  d E =-.148114E+04
  16 F= -.14813858E+04 E0= -.14813858E+04  d E =-.148139E+04
  17 F= -.14815096E+04 E0= -.14815096E+04  d E =-.148151E+04
  18 F= -.14815349E+04 E0= -.14815349E+04  d E =-.148153E+04
  19 F= -.14816835E+04 E0= -.14816835E+04  d E =-.148168E+04
  20 F= -.14817312E+04 E0= -.14817312E+04  d E =-.148173E+04
  21 F= -.14818093E+04 E0= -.14818093E+04  d E =-.148181E+04
  22 F= -.14816859E+04 E0= -.14816859E+04  d E =-.148169E+04
  23 F= -.14820123E+04 E0= -.14820123E+04  d E =-.148201E+04
  24 F= -.14818727E+04 E0= -.14818727E+04  d E =-.148187E+04
  25 F= -.14820556E+04 E0= -.14820556E+04  d E =-.148206E+04
  26 F= -.14820127E+04 E0= -.14820127E+04  d E =-.148201E+04
  27 F= -.14820965E+04 E0= -.14820965E+04  d E =-.148210E+04
  28 F= -.14820762E+04 E0= -.14820762E+04  d E =-.148208E+04
  29 F= -.14821055E+04 E0= -.14821055E+04  d E =-.148211E+04
  30 F= -.14820995E+04 E0= -.14820995E+04  d E =-.148210E+04
  31 F= -.14821083E+04 E0= -.14821083E+04  d E =-.148211E+04
  32 F= -.14821014E+04 E0= -.14821014E+04  d E =-.148210E+04
  33 F= -.14821092E+04 E0= -.14821092E+04  d E =-.148211E+04
  34 F= -.14820994E+04 E0= -.14820994E+04  d E =-.148210E+04
  35 F= -.14821099E+04 E0= -.14821099E+04  d E =-.148211E+04
  36 F= -.14821040E+04 E0= -.14821040E+04  d E =-.148210E+04
   1 F= -.14821039E+04 E0= -.14821039E+04  d E =-.234269E-39

       N       E                     dE             d eps       ncg     rms          rms(c)
DAV:   1    -0.148210409844E+04   -0.14821E+04   -0.22844E-03   664   0.164E-01    0.112E-01
DAV:   2    -0.148210381722E+04    0.28122E-03   -0.96500E-04   592   0.109E-01    0.750E-02
DAV:   3    -0.148210387822E+04   -0.61003E-04   -0.50192E-04   464   0.474E-02    0.443E-02
DAV:   4    -0.148210388056E+04   -0.23359E-05   -0.61612E-05   344   0.297E-02
   1 F= -.14821039E+04 E0= -.14821039E+04  d E =-.234269E-39

  free  energy   TOTEN  =     -1482.10388056 eV
  energy  without entropy=    -1482.10388056  energy(sigma->0) =    -1482.10388056
```

With the other k-point the same atoms gave this.

```
   1 F= -.14821078E+04 E0= -.14821078E+04  d E =-.119673E-35
```

Among the native defects, the two relaxed states gave these values.

| State | E_defect − E_perfect (eV) | Far atoms' constant (V) | E_corr (eV) | E_f against the pure elements, at E_F = 0 (eV) |
|---|---|---|---|---|
| O vacancy at +1 | 3.424 | 0.073 | −0.054 | 2.65 |
| Po vacancy at −1 | 66.309 | 0.371 | 0.391 | 2.72 |

The pair's cell lies −1482.1039 − (−1551.4188) = 69.315 eV from the perfect one, and its largest force ended at 0.152 eV/Å. The relaxation and the second sampling of k took 37 min of wall time on 16 CPU cores. Far apart the two are cheapest at charges +1 and −1, where they cost (3.424) + (−0.054) + (66.309) + (0.391) = 70.070 eV, counting each one's difference and its correction. Two such point charges attract by 0.107 eV among their images and by 0.122 eV alone, so −0.015 eV is added to the pair's cell. Their binding energy is 70.070 − (69.300) = 0.77 ± 0.20 eV, where a positive value means that they attract. The error bar covers the k-points, the corrections and the three relaxations, and leaves out strain between images and the functional. With the removed atoms returned to their reservoirs, the pair costs 2.99 eV when fixed by the rival phases.

At the undoped crystal's Fermi level at 600 K a lone defect can take another charge. In their lowest charges there, the two cost 2.95 eV when fixed by the rival phases, so against those the neutral pair is bound by −0.04 eV. A charged pair wasn't tried, and could bind more.

## The Ge-on-Po antisite with the Po-on-Ge antisite

The two sites are 3.51 Å apart in the perfect crystal. VASP printed this energy after each step of the relaxation, in eV, and then these last iterations.

```
   1 F= -.15420329E+04 E0= -.15420329E+04  d E =-.286823E-28
   1 F= -.15443223E+04 E0= -.15443223E+04  d E =-.154432E+04
   2 F= -.15447461E+04 E0= -.15447461E+04  d E =-.154475E+04
   3 F= -.15449967E+04 E0= -.15449967E+04  d E =-.154500E+04
   4 F= -.15454350E+04 E0= -.15454350E+04  d E =-.154544E+04
   5 F= -.15460688E+04 E0= -.15460688E+04  d E =-.154607E+04
   6 F= -.15457904E+04 E0= -.15457904E+04  d E =-.154579E+04
   7 F= -.15464590E+04 E0= -.15464590E+04  d E =-.154646E+04
   8 F= -.15462319E+04 E0= -.15462319E+04  d E =-.154623E+04
   9 F= -.15466256E+04 E0= -.15466256E+04  d E =-.154663E+04
  10 F= -.15467642E+04 E0= -.15467642E+04  d E =-.154676E+04
  11 F= -.15469596E+04 E0= -.15469596E+04  d E =-.154696E+04
  12 F= -.15466543E+04 E0= -.15466543E+04  d E =-.154665E+04
  13 F= -.15472626E+04 E0= -.15472626E+04  d E =-.154726E+04
  14 F= -.15474458E+04 E0= -.15474458E+04  d E =-.154745E+04
  15 F= -.15473230E+04 E0= -.15473230E+04  d E =-.154732E+04
  16 F= -.15476768E+04 E0= -.15476768E+04  d E =-.154768E+04
  17 F= -.15476060E+04 E0= -.15476060E+04  d E =-.154761E+04
  18 F= -.15477592E+04 E0= -.15477592E+04  d E =-.154776E+04
  19 F= -.15477635E+04 E0= -.15477635E+04  d E =-.154776E+04
  20 F= -.15477983E+04 E0= -.15477983E+04  d E =-.154780E+04
  21 F= -.15477546E+04 E0= -.15477546E+04  d E =-.154775E+04
  22 F= -.15478255E+04 E0= -.15478255E+04  d E =-.154783E+04
  23 F= -.15477849E+04 E0= -.15477849E+04  d E =-.154778E+04
  24 F= -.15478348E+04 E0= -.15478348E+04  d E =-.154783E+04
  25 F= -.15478289E+04 E0= -.15478289E+04  d E =-.154783E+04
  26 F= -.15478385E+04 E0= -.15478385E+04  d E =-.154784E+04
  27 F= -.15478324E+04 E0= -.15478324E+04  d E =-.154783E+04
  28 F= -.15478413E+04 E0= -.15478413E+04  d E =-.154784E+04
  29 F= -.15478333E+04 E0= -.15478333E+04  d E =-.154783E+04
  30 F= -.15478446E+04 E0= -.15478446E+04  d E =-.154784E+04
  31 F= -.15478381E+04 E0= -.15478381E+04  d E =-.154784E+04
  32 F= -.15478452E+04 E0= -.15478452E+04  d E =-.154785E+04
  33 F= -.15478391E+04 E0= -.15478391E+04  d E =-.154784E+04
  34 F= -.15478459E+04 E0= -.15478459E+04  d E =-.154785E+04
   1 F= -.15478440E+04 E0= -.15478440E+04  d E =-.223086E-27

       N       E                     dE             d eps       ncg     rms          rms(c)
...
DAV:   3    -0.154783973478E+04    0.69951E-01   -0.21152E-01   800   0.166E+00    0.218E+00
DAV:   4    -0.154784705659E+04   -0.73218E-02   -0.15239E-01   848   0.100E+00    0.948E-01
DAV:   5    -0.154784402416E+04    0.30324E-02   -0.28809E-02   872   0.524E-01    0.666E-01
DAV:   6    -0.154784449154E+04   -0.46738E-03   -0.55884E-03   656   0.189E-01    0.341E-01
DAV:   7    -0.154784398098E+04    0.51056E-03   -0.23410E-03   680   0.194E-01    0.883E-02
DAV:   8    -0.154784397951E+04    0.14713E-05   -0.10856E-03   576   0.102E-01
   1 F= -.15478440E+04 E0= -.15478440E+04  d E =-.223086E-27

  free  energy   TOTEN  =     -1547.84397951 eV
  energy  without entropy=    -1547.84397951  energy(sigma->0) =    -1547.84397951
```

With the other k-point the same atoms gave this.

```
   1 F= -.15477282E+04 E0= -.15477282E+04  d E =-.136525E-40
```

Among the native defects, the two relaxed states gave these values.

| State | E_defect − E_perfect (eV) | Far atoms' constant (V) | E_corr (eV) | E_f against the pure elements, at E_F = 0 (eV) |
|---|---|---|---|---|
| Ge-on-Po antisite at 0 | 45.807 | 0.000 | 0.000 | 0.56 |
| Po-on-Ge antisite at 0 | −40.994 | 0.000 | 0.000 | 4.25 |

The pair's cell lies −1547.8440 − (−1551.4188) = 3.575 eV from the perfect one, and its largest force ended at 0.078 eV/Å. The relaxation and the second sampling of k took 58 min of wall time on 16 CPU cores. Far apart the two are cheapest at charges 0 and 0, where they cost (45.807) + (0.000) + (−40.994) + (0.000) = 4.814 eV, counting each one's difference and its correction. Their binding energy is 4.814 − (3.575) = 1.24 ± 0.09 eV, where a positive value means that they attract. The error bar covers the k-points, the corrections and the three relaxations, and leaves out strain between images and the functional. An exchange adds and removes nothing, so the pair costs 3.57 eV under any conditions.

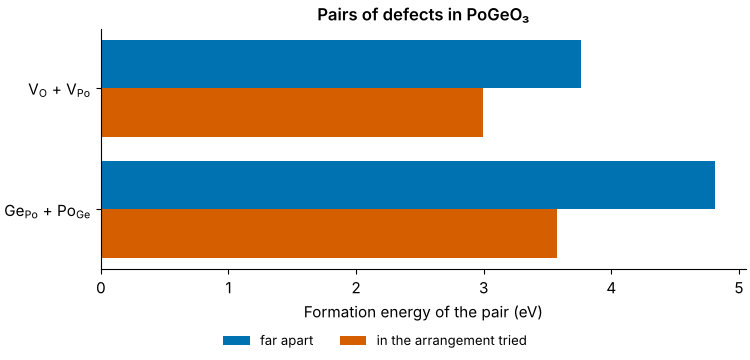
Each neutral pair's formation energy with its two defects far apart, and with the second on the nearest site of its kind to the first one's chosen site, which needn't be the closest pair in the crystal. The difference is their binding energy. A subscript is the site.

One arrangement of each pair was tried: the first defect on its chosen site, and the second on the nearest to that, which needn't be its own best. Another may bind more strongly.
